# Powder patterns and thermal motion: GdTc4Pt12, polymorph F1

DFT here is VASP in r²SCAN+rVV10.

GdTc4Pt12 is treated as an alloy, with no charges.

The phonons here are calculated in the learned interatomic potential that was used for the structure search.

A powder pattern is how a laboratory would recognise the phase. The lines' places follow from the cell by Bragg's law, λ = 2d sin θ, and their strengths from the structure factor F = Σ f·exp(−2π² g·U·g)·exp(2πi g·r), summed over the atoms. Here g is the reciprocal vector of length 1/d, r an atom's place, U its tensor of mean square displacements, and f its scattering strength. For X-rays f starts at the atomic number and falls with sin θ/λ, and for neutrons it's a fixed length, which doesn't grow with the atomic number. Both come from standard tables for neutral, natural atoms. The wavelength is set to λ = 1.5406 Å (copper Kα₁) throughout.

Polymorph F1 is an ensemble of orderings. Patterns were simulated for ordering F1-1 (Cm, 34 atoms) and ordering F1-45 (Cm, 34 atoms), which stand for 67% and 30% of its weight at 300 K, each for itself and for any uncalculated orderings that are assigned to it. The drawn pattern is their sum with those weights. Each is a periodic ordering, so disorder within a crystal isn't included.

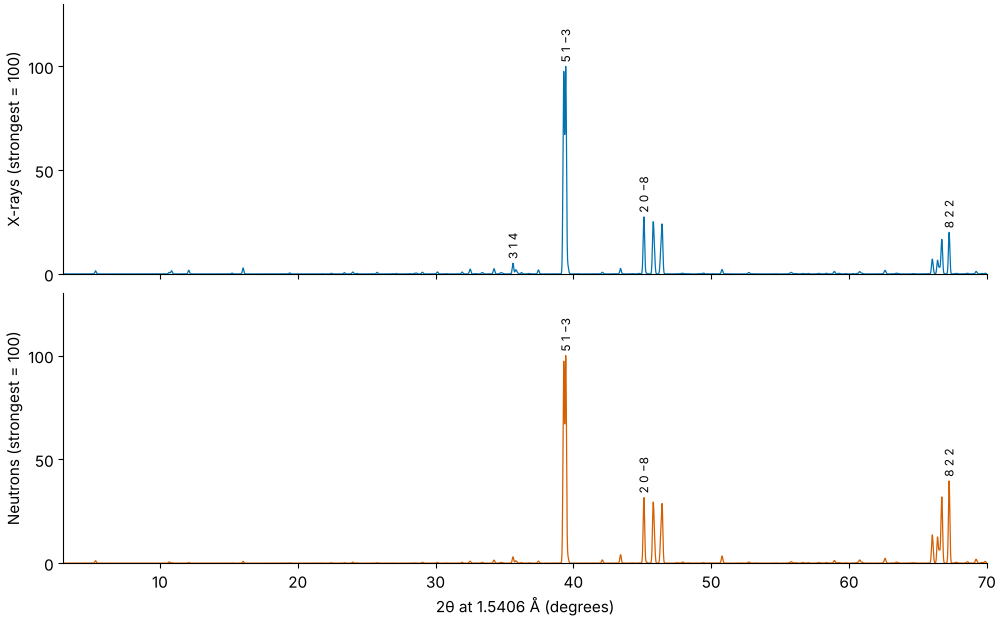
The calculated powder pattern of ordering F1-1 and ordering F1-45, added by their weights as separate crystallites, for X-rays (top) and neutrons (bottom). Lines are given a full width of 0.12°, and some strong peaks are labelled, in the conventional cell of ordering F1-1, by the reflection that adds the most at their top.

## Ordering F1-1

DFT's static cell, in Cm, has a = 16.285, b = 3.896 and c = 16.524 Å, with α = 90.0°, β = 90.1° and γ = 90.0°. The thermal strain comes from the learned potential's phonons in twelve strained cells. To first order it is the elastic compliance times Σ E·γ/V, where E is a mode's energy with its zero-point part, γ its Grüneisen tensor and V the volume. At 300 K that gives 0.23%, 0.29% and 0.26% along a, b and c. The cell then has a = 16.322, b = 3.907 and c = 16.568 Å, with α = 90.0°, β = 90.1° and γ = 90.0°, which is 0.8% larger in volume. The fractional coordinates are left as DFT's.

### Thermal motion

An atom of mass m has U = Σ E·e·e*/(m·ω²), averaged over the mesh's wave vectors and summed over the branches, where E is a mode's energy with its zero-point part and e the atom's part of its eigenvector. These come from the learned potential's harmonic phonons, on a mesh of 16×8×4. A finite mesh misses a little of the longest waves' motion. At 300 K the distinct sites have the following, in Å², with B = 8π²U for the mean.

| Element and Wyckoff letter | x | y | z | Least U | Middle | Greatest | Mean U | B |
| --- | --- | --- | --- | --- | --- | --- | --- | --- |
| Tc a | 0.4368 | 0.5000 | 0.5888 | 0.0028 | 0.0032 | 0.0037 | 0.0032 | 0.26 |
| Tc a | 0.4175 | 0.0000 | 0.6888 | 0.0030 | 0.0032 | 0.0035 | 0.0032 | 0.26 |
| Tc a | 0.0665 | 0.5000 | 0.6156 | 0.0030 | 0.0033 | 0.0037 | 0.0033 | 0.26 |
| Tc a | 0.1397 | 0.0000 | 0.2722 | 0.0031 | 0.0034 | 0.0036 | 0.0034 | 0.27 |
| Tc a | 0.1712 | 0.0000 | 0.6397 | 0.0032 | 0.0032 | 0.0038 | 0.0034 | 0.27 |
| Tc a | 0.0076 | 0.0000 | 0.3504 | 0.0030 | 0.0031 | 0.0032 | 0.0031 | 0.24 |
| Tc a | 0.3318 | 0.0000 | 0.5621 | 0.0031 | 0.0031 | 0.0043 | 0.0035 | 0.28 |
| Tc a | 0.0357 | 0.5000 | 0.2523 | 0.0028 | 0.0033 | 0.0033 | 0.0031 | 0.25 |
| Gd a | 0.0927 | 0.5000 | 0.0019 | 0.0035 | 0.0039 | 0.0043 | 0.0039 | 0.31 |
| Gd a | 0.3537 | 0.0000 | 0.9416 | 0.0036 | 0.0040 | 0.0041 | 0.0039 | 0.31 |
| Pt a | 0.2399 | 0.0000 | 0.4136 | 0.0032 | 0.0036 | 0.0039 | 0.0036 | 0.28 |
| Pt a | 0.1754 | 0.5000 | 0.1603 | 0.0034 | 0.0036 | 0.0037 | 0.0036 | 0.28 |
| Pt a | 0.0025 | 0.5000 | 0.8432 | 0.0037 | 0.0039 | 0.0042 | 0.0039 | 0.31 |
| Pt a | 0.2907 | 0.0000 | 0.1892 | 0.0034 | 0.0035 | 0.0042 | 0.0037 | 0.29 |
| Pt a | 0.3910 | 0.0000 | 0.3293 | 0.0030 | 0.0033 | 0.0034 | 0.0033 | 0.26 |
| Pt a | 0.2124 | 0.0000 | 0.0395 | 0.0043 | 0.0056 | 0.0081 | 0.0060 | 0.47 |
| Pt a | 0.0582 | 0.0000 | 0.1325 | 0.0034 | 0.0035 | 0.0037 | 0.0035 | 0.28 |
| Pt a | 0.2665 | 0.5000 | 0.3017 | 0.0032 | 0.0035 | 0.0038 | 0.0035 | 0.28 |
| Pt a | 0.0847 | 0.0000 | 0.5043 | 0.0030 | 0.0031 | 0.0036 | 0.0032 | 0.26 |
| Pt a | 0.1179 | 0.0000 | 0.8749 | 0.0037 | 0.0042 | 0.0054 | 0.0044 | 0.35 |
| Pt a | 0.0307 | 0.0000 | 0.7251 | 0.0031 | 0.0032 | 0.0033 | 0.0032 | 0.25 |
| Pt a | 0.3295 | 0.5000 | 0.0721 | 0.0040 | 0.0045 | 0.0054 | 0.0046 | 0.36 |
| Pt a | 0.4447 | 0.0000 | 0.1009 | 0.0036 | 0.0038 | 0.0046 | 0.0040 | 0.32 |
| Pt a | 0.2345 | 0.5000 | 0.8990 | 0.0040 | 0.0047 | 0.0066 | 0.0051 | 0.40 |
| Pt a | 0.3584 | 0.5000 | 0.4466 | 0.0030 | 0.0032 | 0.0035 | 0.0032 | 0.25 |
| Pt a | 0.3872 | 0.5000 | 0.8121 | 0.0033 | 0.0038 | 0.0039 | 0.0037 | 0.29 |
| Pt a | 0.2084 | 0.5000 | 0.5311 | 0.0031 | 0.0033 | 0.0037 | 0.0034 | 0.27 |
| Pt a | 0.4725 | 0.0000 | 0.4750 | 0.0030 | 0.0033 | 0.0033 | 0.0032 | 0.25 |
| Pt a | 0.2676 | 0.0000 | 0.7841 | 0.0032 | 0.0037 | 0.0040 | 0.0036 | 0.29 |
| Pt a | 0.1212 | 0.5000 | 0.3851 | 0.0028 | 0.0033 | 0.0036 | 0.0032 | 0.25 |
| Pt a | 0.4150 | 0.5000 | 0.2164 | 0.0031 | 0.0036 | 0.0037 | 0.0035 | 0.28 |
| Pt a | 0.2982 | 0.5000 | 0.6708 | 0.0028 | 0.0036 | 0.0037 | 0.0034 | 0.27 |
| Pt a | 0.1515 | 0.5000 | 0.7527 | 0.0031 | 0.0034 | 0.0034 | 0.0033 | 0.26 |
| Pt a | 0.4732 | 0.5000 | 0.9710 | 0.0041 | 0.0044 | 0.0056 | 0.0047 | 0.37 |

| T (K) | Mean U of Tc | Mean U of Gd | Mean U of Pt |
| --- | --- | --- | --- |
| 0 | 0.0010 | 0.0009 | 0.0008 |
| 100 | 0.0014 | 0.0015 | 0.0014 |
| 200 | 0.0023 | 0.0027 | 0.0026 |
| 300 | 0.0033 | 0.0039 | 0.0038 |
| 400 | 0.0043 | 0.0052 | 0.0050 |
| 600 | 0.0064 | 0.0077 | 0.0075 |
| 900 | 0.0095 | 0.0115 | 0.0112 |

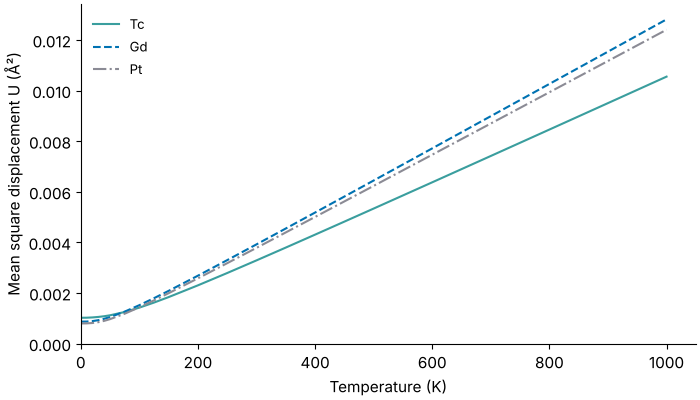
The harmonic mean square displacement along one direction in ordering F1-1, averaged over directions and over each element's atoms. What remains at 0 K is zero-point motion.

### The strongest X-ray line, worked through

For 5 1 −3, d = 2.2827 Å, so 2θ = 39.44° and sin θ/λ = 0.2190 per Å. Each element's sum is over its atoms in the calculated cell of 34, and holds their phases and thermal factors.

| Element | f (electrons) | Sum, real part | Imaginary part |
| --- | --- | --- | --- |
| Tc | 32.96 | 7.284 | −2.213 |
| Gd | 51.31 | 1.874 | −0.600 |
| Pt | 64.75 | 22.002 | −7.346 |

Adding f times each sum gives |F| = 1853.7 electrons. The line's strength is |F|² times the number of equivalent reflections, 4, times the Lorentz and polarisation factor (1 + cos²2θ)/(sin²θ·cos θ) = 14.9. Neutrons have the same form without the factor 1 + cos²2θ.

### Lines

From 2θ = 3.1° to 70°, 28 distinct reflections reach 1% of the strongest for X-rays or for neutrons. Reflections that overlap are listed apart.

| h k l | d (Å) | 2θ (°) | Equivalents | X-ray F (electrons) | X-ray strength (strongest = 100) | Neutron F (fm) | Neutron strength (strongest = 100) |
| --- | --- | --- | --- | --- | --- | --- | --- |
| 0 0 1 | 16.5677 | 5.33 | 2 | 44.4 | 1.8 | 6.4 | 1.2 |
| 2 0 1 | 7.3151 | 12.09 | 2 | 88.1 | 1.3 | 6.4 | 0.2 |
| 0 0 3 | 5.5226 | 16.04 | 2 | 182.5 | 3.2 | 16.3 | 0.9 |
| 3 1 2 | 2.9624 | 30.14 | 4 | 141.3 | 1.0 | 13.6 | 0.4 |
| 3 1 3 | 2.7502 | 32.53 | 4 | 205.6 | 1.9 | 20.4 | 0.7 |
| 2 0 −6 | 2.6172 | 34.23 | 2 | 364.9 | 2.6 | 43.7 | 1.5 |
| 3 1 4 | 2.5177 | 35.63 | 4 | 343.8 | 4.3 | 42.2 | 2.6 |
| 5 1 0 | 2.5051 | 35.82 | 4 | 248.3 | 2.2 | 29.1 | 1.2 |
| 5 1 −2 | 2.3989 | 37.46 | 4 | 229.8 | 1.7 | 25.3 | 0.9 |
| 3 1 5 | 2.2906 | 39.30 | 4 | 1817.2 | 96.9 | 281.4 | 96.6 |
| 5 1 −3 | 2.2827 | 39.44 | 4 | 1853.7 | 100.0 | 287.2 | 100.0 |
| 2 0 −7 | 2.2744 | 39.59 | 2 | 477.5 | 3.3 | 65.0 | 2.5 |
| 5 1 −4 | 2.1450 | 42.09 | 4 | 175.1 | 0.8 | 37.7 | 1.5 |
| 3 1 6 | 2.0819 | 43.43 | 4 | 316.2 | 2.3 | 60.5 | 3.7 |
| 2 0 −8 | 2.0083 | 45.11 | 2 | 1630.5 | 28.6 | 262.4 | 32.9 |
| 8 0 2 | 1.9801 | 45.79 | 2 | 1767.5 | 32.5 | 285.6 | 38.0 |
| 0 2 0 | 1.9536 | 46.44 | 2 | 1797.4 | 32.6 | 292.3 | 38.9 |
| 2 0 −9 | 1.7965 | 50.78 | 2 | 493.7 | 2.0 | 92.6 | 3.4 |
| 2 2 −6 | 1.5656 | 58.95 | 4 | 307.6 | 1.1 | 42.8 | 1.1 |
| 6 0 9 | 1.5232 | 60.76 | 2 | 468.9 | 1.2 | 74.6 | 1.6 |
| 2 2 −7 | 1.4820 | 62.64 | 4 | 404.4 | 1.7 | 63.5 | 2.3 |
| 6 0 10 | 1.4137 | 66.03 | 2 | 1312.5 | 7.9 | 240.9 | 15.1 |
| 10 0 −6 | 1.4063 | 66.42 | 2 | 1427.7 | 9.2 | 262.4 | 17.8 |
| 2 2 −8 | 1.4004 | 66.74 | 4 | 1395.1 | 17.4 | 257.5 | 34.1 |
| 1 1 11 | 1.3999 | 66.77 | 4 | 453.1 | 1.8 | 72.0 | 2.7 |
| 8 2 2 | 1.3907 | 67.27 | 4 | 1514.7 | 20.2 | 280.3 | 40.0 |
| 7 1 −9 | 1.3563 | 69.21 | 4 | 429.2 | 1.5 | 68.8 | 2.3 |
| 10 0 −7 | 1.3449 | 69.88 | 2 | 297.4 | 0.4 | 65.8 | 1.0 |

## Ordering F1-45

DFT's static cell, in Cm, has a = 16.249, b = 3.904 and c = 16.519 Å, with α = 90.0°, β = 90.1° and γ = 90.0°. The thermal strain comes from the learned potential's phonons in twelve strained cells. To first order it is the elastic compliance times Σ E·γ/V, where E is a mode's energy with its zero-point part, γ its Grüneisen tensor and V the volume. At 300 K that gives 0.25%, 0.30% and 0.25% along a, b and c. The cell then has a = 16.290, b = 3.915 and c = 16.560 Å, with α = 90.0°, β = 90.1° and γ = 90.0°, which is 0.8% larger in volume. The fractional coordinates are left as DFT's.

### Thermal motion

An atom of mass m has U = Σ E·e·e*/(m·ω²), averaged over the mesh's wave vectors and summed over the branches, where E is a mode's energy with its zero-point part and e the atom's part of its eigenvector. These come from the learned potential's harmonic phonons, on a mesh of 16×8×4. A finite mesh misses a little of the longest waves' motion. At 300 K the distinct sites have the following, in Å², with B = 8π²U for the mean.

| Element and Wyckoff letter | x | y | z | Least U | Middle | Greatest | Mean U | B |
| --- | --- | --- | --- | --- | --- | --- | --- | --- |
| Pt a | 0.4494 | 0.5000 | 0.5861 | 0.0031 | 0.0032 | 0.0032 | 0.0032 | 0.25 |
| Pt a | 0.2373 | 0.0000 | 0.4133 | 0.0029 | 0.0031 | 0.0033 | 0.0031 | 0.24 |
| Pt a | 0.1809 | 0.5000 | 0.1611 | 0.0032 | 0.0035 | 0.0040 | 0.0036 | 0.28 |
| Pt a | 0.0046 | 0.5000 | 0.8419 | 0.0037 | 0.0043 | 0.0044 | 0.0041 | 0.32 |
| Pt a | 0.2958 | 0.0000 | 0.1936 | 0.0030 | 0.0034 | 0.0037 | 0.0034 | 0.27 |
| Pt a | 0.3876 | 0.0000 | 0.3310 | 0.0031 | 0.0035 | 0.0040 | 0.0035 | 0.28 |
| Pt a | 0.2143 | 0.0000 | 0.0446 | 0.0041 | 0.0051 | 0.0074 | 0.0055 | 0.44 |
| Pt a | 0.0613 | 0.0000 | 0.1302 | 0.0037 | 0.0038 | 0.0041 | 0.0039 | 0.30 |
| Pt a | 0.4209 | 0.0000 | 0.6967 | 0.0031 | 0.0033 | 0.0035 | 0.0033 | 0.26 |
| Tc a | 0.2581 | 0.5000 | 0.3028 | 0.0031 | 0.0034 | 0.0035 | 0.0034 | 0.26 |
| Tc a | 0.0924 | 0.0000 | 0.5014 | 0.0032 | 0.0034 | 0.0041 | 0.0036 | 0.28 |
| Pt a | 0.1183 | 0.0000 | 0.8713 | 0.0035 | 0.0041 | 0.0049 | 0.0042 | 0.33 |
| Tc a | 0.0642 | 0.5000 | 0.6152 | 0.0032 | 0.0036 | 0.0048 | 0.0039 | 0.30 |
| Tc a | 0.0379 | 0.0000 | 0.7247 | 0.0034 | 0.0037 | 0.0038 | 0.0036 | 0.29 |
| Tc a | 0.1536 | 0.0000 | 0.2765 | 0.0034 | 0.0036 | 0.0041 | 0.0037 | 0.29 |
| Pt a | 0.3300 | 0.5000 | 0.0690 | 0.0039 | 0.0042 | 0.0055 | 0.0045 | 0.36 |
| Gd a | 0.0940 | 0.5000 | 0.0016 | 0.0035 | 0.0039 | 0.0043 | 0.0039 | 0.31 |
| Pt a | 0.4447 | 0.0000 | 0.1011 | 0.0039 | 0.0039 | 0.0042 | 0.0040 | 0.32 |
| Pt a | 0.2341 | 0.5000 | 0.8998 | 0.0041 | 0.0048 | 0.0077 | 0.0055 | 0.44 |
| Tc a | 0.1688 | 0.0000 | 0.6399 | 0.0032 | 0.0033 | 0.0034 | 0.0033 | 0.26 |
| Tc a | 0.0155 | 0.0000 | 0.3603 | 0.0032 | 0.0034 | 0.0036 | 0.0034 | 0.27 |
| Pt a | 0.3560 | 0.5000 | 0.4407 | 0.0032 | 0.0035 | 0.0037 | 0.0035 | 0.27 |
| Pt a | 0.3899 | 0.5000 | 0.8125 | 0.0038 | 0.0039 | 0.0046 | 0.0041 | 0.32 |
| Pt a | 0.2049 | 0.5000 | 0.5320 | 0.0029 | 0.0030 | 0.0032 | 0.0030 | 0.24 |
| Pt a | 0.4793 | 0.0000 | 0.4712 | 0.0030 | 0.0032 | 0.0032 | 0.0031 | 0.25 |
| Pt a | 0.3249 | 0.0000 | 0.5572 | 0.0033 | 0.0034 | 0.0036 | 0.0034 | 0.27 |
| Pt a | 0.2685 | 0.0000 | 0.7843 | 0.0035 | 0.0037 | 0.0041 | 0.0038 | 0.30 |
| Pt a | 0.0348 | 0.5000 | 0.2495 | 0.0029 | 0.0033 | 0.0036 | 0.0033 | 0.26 |
| Tc a | 0.1190 | 0.5000 | 0.3869 | 0.0035 | 0.0036 | 0.0046 | 0.0039 | 0.31 |
| Pt a | 0.4145 | 0.5000 | 0.2184 | 0.0033 | 0.0036 | 0.0039 | 0.0036 | 0.28 |
| Pt a | 0.2971 | 0.5000 | 0.6705 | 0.0033 | 0.0034 | 0.0039 | 0.0035 | 0.28 |
| Pt a | 0.1512 | 0.5000 | 0.7510 | 0.0030 | 0.0032 | 0.0036 | 0.0033 | 0.26 |
| Pt a | 0.4743 | 0.5000 | 0.9717 | 0.0042 | 0.0045 | 0.0056 | 0.0048 | 0.38 |
| Gd a | 0.3543 | 0.0000 | 0.9412 | 0.0036 | 0.0040 | 0.0041 | 0.0039 | 0.31 |

| T (K) | Mean U of Pt | Mean U of Tc | Mean U of Gd |
| --- | --- | --- | --- |
| 0 | 0.0008 | 0.0011 | 0.0009 |
| 100 | 0.0014 | 0.0015 | 0.0015 |
| 200 | 0.0026 | 0.0025 | 0.0027 |
| 300 | 0.0038 | 0.0036 | 0.0039 |
| 400 | 0.0050 | 0.0047 | 0.0051 |
| 600 | 0.0075 | 0.0070 | 0.0077 |
| 900 | 0.0112 | 0.0104 | 0.0114 |

### The strongest X-ray line, worked through

For 5 1 −3, d = 2.2817 Å, so 2θ = 39.46° and sin θ/λ = 0.2191 per Å. Each element's sum is over its atoms in the calculated cell of 34, and holds their phases and thermal factors.

| Element | f (electrons) | Sum, real part | Imaginary part |
| --- | --- | --- | --- |
| Pt | 64.74 | 22.343 | −6.132 |
| Tc | 32.95 | 7.318 | −2.219 |
| Gd | 51.30 | 1.894 | −0.532 |

Adding f times each sum gives |F| = 1852.7 electrons. The line's strength is |F|² times the number of equivalent reflections, 4, times the Lorentz and polarisation factor (1 + cos²2θ)/(sin²θ·cos θ) = 14.9. Neutrons have the same form without the factor 1 + cos²2θ.

### Lines

From 2θ = 3.1° to 70°, 31 distinct reflections reach 1% of the strongest for X-rays or for neutrons. Reflections that overlap are listed apart.

| h k l | d (Å) | 2θ (°) | Equivalents | X-ray F (electrons) | X-ray strength (strongest = 100) | Neutron F (fm) | Neutron strength (strongest = 100) |
| --- | --- | --- | --- | --- | --- | --- | --- |
| 0 0 1 | 16.5603 | 5.33 | 2 | 31.8 | 0.9 | 5.8 | 1.0 |
| 2 0 0 | 8.1449 | 10.85 | 2 | 123.9 | 3.3 | 7.4 | 0.4 |
| 2 0 1 | 7.3040 | 12.11 | 2 | 105.4 | 1.9 | 6.0 | 0.2 |
| 0 0 3 | 5.5201 | 16.04 | 2 | 145.7 | 2.1 | 14.7 | 0.7 |
| 3 1 −3 | 2.7539 | 32.49 | 4 | 196.4 | 1.7 | 20.8 | 0.7 |
| 3 1 3 | 2.7516 | 32.51 | 4 | 161.7 | 1.2 | 15.6 | 0.4 |
| 6 0 1 | 2.6785 | 33.43 | 2 | 223.8 | 1.1 | 26.2 | 0.6 |
| 2 0 −6 | 2.6154 | 34.26 | 2 | 297.4 | 1.8 | 35.5 | 1.0 |
| 6 0 2 | 2.5786 | 34.76 | 2 | 259.3 | 1.3 | 30.7 | 0.7 |
| 3 1 −4 | 2.5210 | 35.58 | 4 | 183.8 | 1.2 | 19.0 | 0.5 |
| 3 1 4 | 2.5187 | 35.62 | 4 | 374.4 | 5.1 | 46.4 | 3.1 |
| 5 1 0 | 2.5044 | 35.83 | 4 | 189.7 | 1.3 | 23.8 | 0.8 |
| 1 1 5 | 2.4983 | 35.92 | 4 | 177.9 | 1.1 | 17.0 | 0.4 |
| 5 1 −2 | 2.3980 | 37.47 | 4 | 253.9 | 2.1 | 28.0 | 1.0 |
| 3 1 5 | 2.2912 | 39.29 | 4 | 1804.4 | 95.8 | 279.6 | 95.5 |
| 5 1 −3 | 2.2817 | 39.46 | 4 | 1852.7 | 100.0 | 287.2 | 100.0 |
| 2 0 −7 | 2.2729 | 39.62 | 2 | 525.2 | 4.0 | 71.5 | 3.1 |
| 5 1 −4 | 2.1440 | 42.11 | 4 | 187.2 | 0.9 | 40.1 | 1.7 |
| 3 1 6 | 2.0823 | 43.42 | 4 | 351.4 | 2.9 | 66.6 | 4.5 |
| 2 0 −8 | 2.0070 | 45.14 | 2 | 1613.0 | 28.0 | 260.4 | 32.4 |
| 8 0 2 | 1.9766 | 45.87 | 2 | 1758.3 | 32.1 | 284.1 | 37.5 |
| 0 2 0 | 1.9577 | 46.34 | 2 | 1798.2 | 32.8 | 292.2 | 39.0 |
| 2 0 −9 | 1.7954 | 50.81 | 2 | 545.1 | 2.4 | 101.6 | 4.0 |
| 6 0 9 | 1.5220 | 60.81 | 2 | 502.5 | 1.4 | 80.6 | 1.9 |
| 2 2 −7 | 1.4833 | 62.57 | 4 | 445.5 | 2.0 | 69.9 | 2.8 |
| 6 0 10 | 1.4127 | 66.08 | 2 | 1272.6 | 7.4 | 234.6 | 14.4 |
| 10 0 −6 | 1.4039 | 66.55 | 2 | 1424.3 | 9.1 | 262.3 | 17.8 |
| 2 2 −8 | 1.4014 | 66.69 | 4 | 1380.1 | 17.1 | 255.5 | 33.7 |
| 1 1 11 | 1.3998 | 66.77 | 4 | 399.8 | 1.4 | 61.7 | 2.0 |
| 8 2 2 | 1.3909 | 67.26 | 4 | 1507.5 | 20.0 | 278.7 | 39.6 |
| 7 1 −9 | 1.3552 | 69.28 | 4 | 358.0 | 1.1 | 57.3 | 1.6 |

## Limits

Texture, absorption, anomalous scattering and diffuse scattering are left out. Each ordering is periodic, so lines that come only from its order would be weaker, broader or absent in a disordered sample. The neutron pattern is the nuclei's alone, with no magnetic lines. Neutrons are strongly absorbed by natural Gd, and that absorption is left out.


DFT did not finish relaxing ordering F1-1, so its peaks' angles, and their shifts in the learned potential's cell, are for a cell
  that isn't at DFT's minimum.